# Inelastic neutron scattering: Si3SnGeO9, polymorph S736

The nominal charges in Si3SnGeO9 are Si +4, Sn +2, Ge +4 and O -2.

The phonons here are calculated in the learned interatomic potential that was used for the structure search.

A neutron that creates a phonon loses that phonon's energy, so the scattering at each momentum transfer Q maps the spectrum. For one mode of angular frequency ω and eigenvector e, the strength is |Σ b·exp(−Q·U·Q/2)·(Q·e)/√m|²·(n + 1)·ħ/(2ω). Σ runs over the primitive cell's N atoms, b is the natural element's coherent scattering length in pymatgen's table, U the atom's mean square displacement, m its mass and n the mode's occupation. The dynamical matrix is taken at Q with the atoms' positions in its phases, so e already holds the phase factor through which the atoms interfere. S(Q, E) is the sum of the strengths in an energy bin, averaged over the directions of Q, and divided by N and by the bin's width. Modes under 0.1 THz are left out.

## Polymorph S736

The phonons are the learned potential's, from a supercell of 2744 atoms. In each of 40 shells of Q, 0.25 1/Å thick, 100 vectors were drawn at random. The table gives S(Q, E) in thousandths of fm² per meV and atom, averaged over ranges of Q in 1/Å. Empty rows are skipped. Below the optical modes the scattering comes from few of the vectors, and is the least sure. Warming fills the low modes, but its thermal factor also weakens every one-phonon line, so the warm spectrum can lie under the cold one at high energies.

| Energy (meV) | 20 K, Q 0 to 2 | 20 K, Q 2 to 4 | 20 K, Q 4 to 6 | 20 K, Q 6 to 8 | 20 K, Q 8 to 10 | 300 K, Q 2 to 10 |
| --- | --- | --- | --- | --- | --- | --- |
| 0.0 to 2.6 | 0.3 | 5.8 | 2.9 | 41.8 | 25.8 | 120.9 |
| 2.6 to 5.2 | 1.8 | 11.5 | 41.8 | 58.0 | 103.6 | 207.1 |
| 5.2 to 7.8 | 4.4 | 36.5 | 110.0 | 179.1 | 271.2 | 388.7 |
| 7.8 to 10.4 | 3.9 | 32.2 | 105.2 | 164.4 | 251.6 | 278.1 |
| 10.4 to 13.0 | 2.9 | 25.8 | 78.0 | 122.1 | 188.1 | 168.2 |
| 13.0 to 15.7 | 2.4 | 21.8 | 60.0 | 98.5 | 152.3 | 115.9 |
| 15.7 to 18.3 | 1.7 | 14.6 | 46.2 | 70.2 | 103.5 | 72.3 |
| 18.3 to 20.9 | 1.4 | 12.2 | 35.7 | 60.7 | 87.4 | 54.0 |
| 20.9 to 23.5 | 1.5 | 11.0 | 34.1 | 55.5 | 81.4 | 47.3 |
| 23.5 to 26.1 | 1.3 | 10.7 | 31.7 | 49.1 | 75.0 | 40.8 |
| 26.1 to 28.7 | 1.5 | 12.6 | 35.7 | 59.4 | 88.8 | 44.5 |
| 28.7 to 31.3 | 1.2 | 9.8 | 27.5 | 42.9 | 67.1 | 31.6 |
| 31.3 to 33.9 | 1.3 | 10.9 | 31.0 | 52.5 | 79.4 | 35.9 |
| 33.9 to 36.5 | 1.1 | 8.7 | 24.2 | 37.7 | 61.6 | 26.6 |
| 36.5 to 39.1 | 0.9 | 6.8 | 18.3 | 29.0 | 45.2 | 19.6 |
| 39.1 to 41.7 | 1.1 | 7.4 | 19.2 | 31.4 | 51.7 | 20.7 |
| 41.7 to 44.4 | 1.2 | 7.8 | 22.7 | 38.8 | 58.6 | 23.7 |
| 44.4 to 47.0 | 1.4 | 8.9 | 25.6 | 40.8 | 64.8 | 25.5 |
| 47.0 to 49.6 | 1.3 | 7.9 | 22.8 | 37.6 | 54.1 | 22.0 |
| 49.6 to 52.2 | 1.2 | 7.4 | 21.3 | 34.8 | 54.8 | 20.5 |
| 52.2 to 54.8 | 1.0 | 5.9 | 16.5 | 27.9 | 44.8 | 16.3 |
| 54.8 to 57.4 | 0.9 | 5.2 | 14.0 | 23.3 | 35.6 | 13.3 |
| 57.4 to 60.0 | 0.9 | 4.8 | 13.7 | 23.5 | 36.9 | 13.2 |
| 60.0 to 62.6 | 0.2 | 1.1 | 3.3 | 5.3 | 9.2 | 3.2 |
| 62.6 to 65.2 | 0.1 | 0.8 | 2.9 | 5.0 | 7.5 | 2.8 |
| 65.2 to 67.8 | 0.3 | 1.7 | 4.5 | 7.6 | 12.1 | 4.4 |
| 67.8 to 70.5 | 0.4 | 2.2 | 6.1 | 10.5 | 16.2 | 6.0 |
| 70.5 to 73.1 | 0.3 | 1.6 | 4.5 | 7.7 | 11.9 | 4.4 |
| 73.1 to 75.7 | 0.3 | 1.7 | 4.8 | 8.5 | 13.0 | 4.9 |
| 75.7 to 78.3 | 0.0 | 0.0 | 0.0 | 0.1 | 0.0 | 0.0 |
| 78.3 to 80.9 | 0.1 | 0.2 | 0.7 | 1.2 | 1.8 | 0.7 |
| 80.9 to 83.5 | 0.4 | 2.4 | 5.8 | 10.8 | 16.9 | 6.1 |
| 83.5 to 86.1 | 0.4 | 2.0 | 5.3 | 9.3 | 14.0 | 5.2 |
| 86.1 to 88.7 | 0.2 | 1.0 | 2.7 | 4.5 | 7.0 | 2.6 |
| 88.7 to 91.3 | 0.3 | 1.7 | 4.3 | 7.9 | 12.4 | 4.5 |
| 91.3 to 93.9 | 0.1 | 0.4 | 1.1 | 2.3 | 3.5 | 1.2 |
| 93.9 to 96.5 | 0.5 | 3.7 | 8.5 | 16.7 | 26.1 | 9.7 |
| 96.5 to 99.2 | 0.2 | 1.0 | 2.2 | 4.4 | 6.7 | 2.4 |
| 99.2 to 101.8 | 0.3 | 1.6 | 3.3 | 7.3 | 9.8 | 3.7 |
| 101.8 to 104.4 | 0.2 | 1.4 | 2.7 | 6.2 | 8.1 | 3.1 |
| 120.0 to 122.6 | 0.1 | 0.9 | 1.7 | 3.9 | 4.3 | 1.8 |
| 122.6 to 125.2 | 0.3 | 2.8 | 5.6 | 11.6 | 15.9 | 6.1 |
| 125.2 to 127.9 | 0.3 | 2.3 | 4.2 | 9.9 | 12.2 | 4.7 |
| 127.9 to 130.5 | 0.3 | 2.4 | 4.2 | 10.1 | 12.0 | 4.6 |
| 130.5 to 133.1 | 0.4 | 3.7 | 6.7 | 14.9 | 18.5 | 7.1 |
| 133.1 to 135.7 | 0.3 | 1.6 | 3.4 | 7.4 | 10.0 | 3.8 |
| 135.7 to 138.3 | 0.1 | 0.5 | 0.9 | 2.0 | 2.6 | 1.0 |
| 138.3 to 140.9 | 0.5 | 2.4 | 4.5 | 10.6 | 13.4 | 5.1 |
| 140.9 to 143.5 | 0.4 | 2.2 | 4.0 | 9.8 | 12.7 | 4.7 |
| 143.5 to 146.1 | 0.4 | 1.8 | 3.6 | 7.9 | 10.8 | 3.9 |
| 146.1 to 148.7 | 0.1 | 0.7 | 1.4 | 3.1 | 3.8 | 1.5 |
| 148.7 to 151.3 | 0.0 | 0.2 | 0.3 | 0.8 | 1.0 | 0.4 |
| 151.3 to 154.0 | 0.0 | 0.0 | 0.1 | 0.2 | 0.2 | 0.1 |

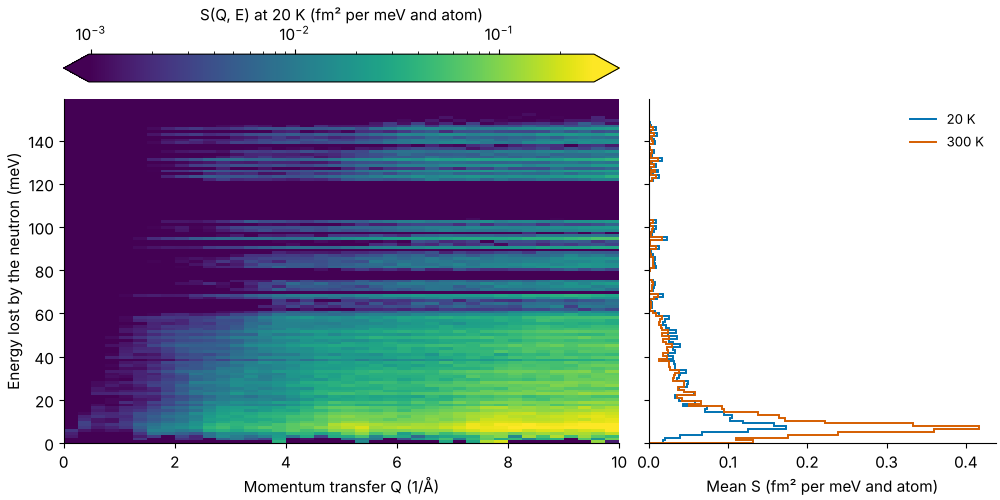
The coherent one-phonon scattering by a powder of S736 at 20 K (left, on a logarithmic scale), and its mean over Q from 2 to 10 1/Å at two temperatures (right). The speckle comes from sampling 100 vectors in each shell of Q.

These are the peaks of the mean spectrum at 20 K. A peak is a bin, 1.30 meV wide, that stands over three combined standard errors above the dip between it and any higher one. The search starts after the first bin that lies wholly above 0.1 THz, and at most the ten highest are listed.

| Energy (meV) | THz | S (fm² per meV and atom) | Standard error of S over ten batches of directions |
| --- | --- | --- | --- |
| 7.2 | 1.74 | 0.1734 | ±0.0043 |
| 18.9 | 4.57 | 0.0591 | ±0.0011 |
| 22.8 | 5.52 | 0.0575 | ±0.0015 |
| 28.1 | 6.78 | 0.0502 | ±0.0011 |
| 33.3 | 8.04 | 0.0473 | ±0.0013 |
| 39.8 | 9.62 | 0.0304 | ±0.0006 |
| 45.0 | 10.88 | 0.0397 | ±0.0006 |
| 48.9 | 11.83 | 0.0358 | ±0.0006 |
| 51.5 | 12.46 | 0.0345 | ±0.0005 |
| 58.1 | 14.04 | 0.0260 | ±0.0007 |

## Limits

The bars cover the sampling alone. Incoherent scattering, absorption, scattering by several phonons and the modes' widths are left out, as is which Q and E an instrument can reach. With the force constants interpolated between the supercell's own wave vectors, S736 has imaginary modes down to 0.15i THz, which are left out of any sum that meets them. At q = (1/15, 1/30, −1/10) in the conventional cell's reciprocal axes, interpolation gives 0.15i THz, and a supercell that holds that wave vector gives 0.34 THz. So that mode is an artefact of the interpolation. No separate long-range electric term is added to the phonons, so the splitting of longitudinal from transverse optical modes is missing at Γ and rough near it.
